# The statistical mechanics of SrMnAg2I8

The nominal charges in SrMnAg2I8 are Sr +2, Mn +4, Ag +1 and I -1. This works out the orderings within each of its polymorphs, which polymorph is lowest at each temperature, and whether it would split into other compounds. These energies come from a learned interatomic potential, not from DFT, and are for static structures at zero pressure. Heights are in meV per atom above the lowest state that the search found. A structure is given by its space group, its conventional cell in Å and degrees, and one atom of each site, with its Wyckoff position and fractional coordinates. Wave vectors and meshes refer to the primitive cell that was calculated, which isn't always the one printed. An atom's neighbours are those within 1.2 times the distance of its nearest, with each distance scaled by the two atoms' covalent radii, and any within the sum of those radii.

## Exchanges

The energy in eV to exchange two atoms and relax, from the cheapest to the dearest exchange tried:
In S1, in a cell of 48 atoms: Mn with Sr, 0.79 to 0.84; Mn with Ag, 0.54 to 0.97; Sr with Ag, 0.60 to 0.89.
In S3, in a cell of 48 atoms: Mn with Sr, 0.65 to 0.88; Mn with Ag, 0.49 to 1.11; Sr with Ag, 0.34 to 1.10.
In S8, in a cell of 48 atoms: Mn with Sr, 0.50 to 0.96; Mn with Ag, 0.21 to 0.46; Sr with Ag, 0.67 to 1.30.
In S11, in a cell of 48 atoms: Mn with Sr, 0.24 to 0.71; Mn with Ag, 0.36 to 1.04; Sr with Ag, 0.21 to 1.38.
In S14, in a cell of 48 atoms: Mn with Sr, 0.18 to 0.88; Mn with Ag, 0.27 to 0.97; Sr with Ag, 0.56 to 1.24.
In S15, in a cell of 48 atoms: Mn with Sr, 0.16 to 0.86; Mn with Ag, 0.27 to 1.16; Sr with Ag, 0.57 to 1.38.
In S18, in a cell of 48 atoms: Mn with Sr, 0.51 to 0.64; Mn with Ag, 0.40 to 1.03; Sr with Ag, 0.48 to 0.95.
In S19, in a cell of 48 atoms: Mn with Sr, 0.84 to 1.01; Mn with Ag, 0.25 to 0.59; Sr with Ag, 0.49 to 0.93.
In S23, in a cell of 48 atoms: Mn with Sr, 0.21 to 0.81; Mn with Ag, 0.41 to 0.94; Sr with Ag, 0.43 to 1.07.

## Framework F1

Framework F1 was taken from state S1. In its cell of 48 atoms, Mn and Ag share sites, which gives 495 arrangements. With the shared sites taken as alike it has space group P21, and 4 symmetry operations map the cell on itself. Symmetry leaves 129 distinct ones, and all were relaxed. In 51 the atoms left the framework as they relaxed.

At 300 K, kT = 0.02585 eV. For F1, the 10 largest terms g exp(−ΔE/kT), with ΔE in eV for the cell of 48 atoms above its lowest ordering, and g the number of arrangements that an ordering stands for:
1 × exp(−0.0000/0.02585) = 1
4 × exp(−0.5396/0.02585) = 3.443e-09
4 × exp(−0.5532/0.02585) = 2.039e-09
4 × exp(−0.5568/0.02585) = 1.771e-09
4 × exp(−0.5633/0.02585) = 1.376e-09
4 × exp(−0.8064/0.02585) = 1.135e-13
4 × exp(−0.8240/0.02585) = 5.744e-14
4 × exp(−0.9024/0.02585) = 2.764e-15
4 × exp(−0.9358/0.02585) = 7.606e-16
4 × exp(−0.9589/0.02585) = 3.114e-16
The other 119 orderings add 0.
Z = 1, so F = −kT ln Z = 0.0000 eV for the cell, or 0.00 meV/atom. The mean ΔE is 0.0000 eV, so S = ln Z + ⟨ΔE⟩/kT = 0.000 + 0.000 = 0.000 k for the cell, against ln 495 = 6.204 k for a random arrangement.

The lowest ordering of F1:
P1; a 4.357, b 11.013, c 18.018, α 80.9, β 90.0, γ 90.0
Sr 0.677 0.261 0.237
Sr 0.177 0.266 0.956
Mn 0.165 0.242 0.499
Mn 0.665 0.285 0.694
Ag 0.114 0.665 0.117
Ag 0.612 0.862 0.077
Ag 0.667 0.954 0.353
Ag 0.166 0.573 0.841
I 0.680 0.499 0.939
I 0.177 0.407 0.119
I 0.132 0.738 0.526
I 0.677 0.120 0.074
I 0.174 0.370 0.347
I 0.666 0.075 0.475
I 0.875 0.711 0.391
I 0.181 0.028 0.255
I 0.664 0.401 0.537
I 0.164 0.126 0.656
I 0.630 0.789 0.668
I 0.623 0.700 0.215
I 0.165 0.452 0.718
I 0.675 0.157 0.846
I 0.122 0.827 0.979
I 0.373 0.817 0.803
Sr has 7 I at 3.29–3.54 Å; Mn has 6 I at 2.87–2.95 Å; Ag has 4 I at 2.75–2.90 Å; I–I contacts of 2.74 Å.
Volume 35.57 Å³/atom. Energy 0.0 meV/atom.

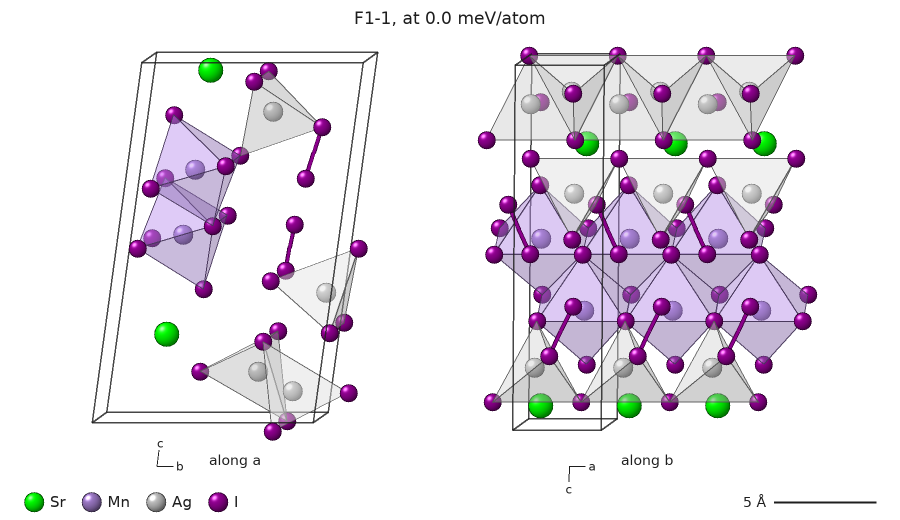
F1-1, at 0.0 meV/atom, seen along a (left) and along b (right), with its conventional cell outlined. Polyhedra are drawn round Mn and Ag, and the bonds of Sr are left out.

The special quasirandom structure of F1, relaxed:
P1; a 8.716, b 12.074, c 18.241, α 81.5, β 89.8, γ 68.9
Sr 0.194 0.284 0.268
Sr 0.972 0.233 0.934
Sr 0.702 0.286 0.264
Sr 0.472 0.239 0.925
Mn 0.819 0.551 0.850
Mn 0.700 0.239 0.691
Mn 0.282 0.606 0.207
Mn 0.372 0.924 0.982
Ag 0.944 0.283 0.513
Ag 0.218 0.221 0.632
Ag 0.778 0.593 0.204
Ag 0.882 0.893 0.048
Ag 0.832 0.984 0.351
Ag 0.442 0.280 0.521
Ag 0.337 0.980 0.350
Ag 0.321 0.549 0.841
I 0.106 0.471 0.941
I 0.899 0.394 0.130
I 0.652 0.758 0.521
I 0.287 0.112 0.060
I 0.869 0.444 0.345
I 0.266 0.146 0.444
I 0.025 0.746 0.392
I 0.059 0.058 0.251
I 0.111 0.443 0.544
I 0.012 0.091 0.652
I 0.923 0.754 0.665
I 0.956 0.750 0.199
I 0.897 0.393 0.757
I 0.299 0.080 0.849
I 0.691 0.777 0.988
I 0.777 0.785 0.799
I 0.615 0.475 0.942
I 0.381 0.416 0.130
I 0.153 0.766 0.523
I 0.764 0.133 0.060
I 0.367 0.455 0.341
I 0.754 0.156 0.442
I 0.533 0.742 0.387
I 0.555 0.065 0.249
I 0.623 0.420 0.566
I 0.551 0.082 0.652
I 0.411 0.768 0.664
I 0.452 0.755 0.198
I 0.386 0.377 0.751
I 0.796 0.095 0.844
I 0.188 0.784 0.987
I 0.267 0.788 0.798
Sr has 7 I at 3.22–3.55 Å; Mn has 4 or 6 I at 2.64–3.29 Å; Ag has 3 to 6 I at 2.72–3.30 Å; I–I contacts of 2.72–2.77 Å.
Volume 36.85 Å³/atom. Energy +42.2 meV/atom.

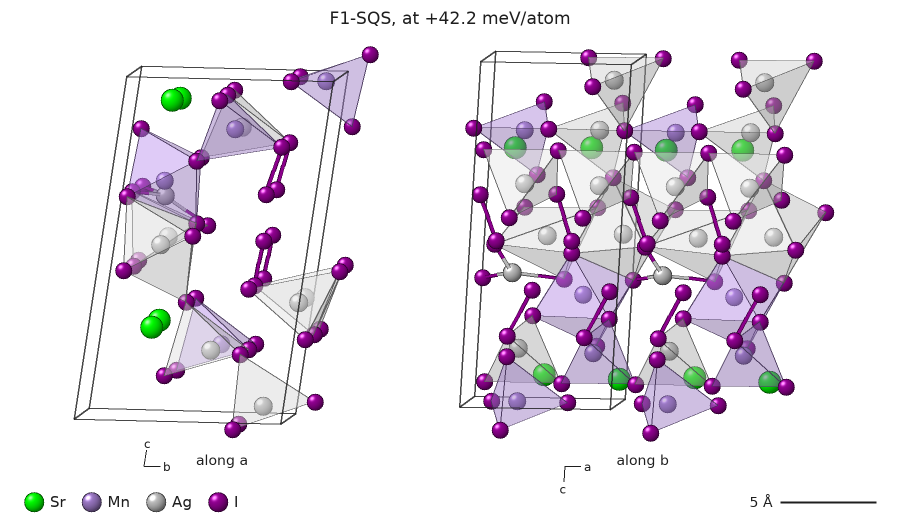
F1-SQS, at +42.2 meV/atom, seen along a (left) and along b (right), with its conventional cell outlined. Polyhedra are drawn round Mn and Ag where four to nine neighbours enclose it, and the bonds of Sr are left out.

## Framework F2

Framework F2 was taken from state S8. In its cell of 48 atoms, Mn and Ag share sites, which gives 495 arrangements. With the shared sites taken as alike it has space group P1, and 2 symmetry operations map the cell on itself. Symmetry leaves 255 distinct ones, and all were relaxed. In 192 the atoms left the framework as they relaxed.

At 300 K, kT = 0.02585 eV. For F2, the 10 largest terms g exp(−ΔE/kT), with ΔE in eV for the cell of 48 atoms above its lowest ordering, and g the number of arrangements that an ordering stands for:
1 × exp(−0.0000/0.02585) = 1
2 × exp(−0.2072/0.02585) = 0.0006606
2 × exp(−0.3055/0.02585) = 1.477e-05
2 × exp(−0.3531/0.02585) = 2.341e-06
2 × exp(−0.3656/0.02585) = 1.445e-06
2 × exp(−0.3677/0.02585) = 1.331e-06
2 × exp(−0.3708/0.02585) = 1.18e-06
2 × exp(−0.3814/0.02585) = 7.843e-07
2 × exp(−0.4043/0.02585) = 3.229e-07
2 × exp(−0.4146/0.02585) = 2.166e-07
The other 245 orderings add 5.524e-07.
Z = 1.001, so F = −kT ln Z = 0.0000 eV for the cell, or 0.00 meV/atom. The mean ΔE is 0.0001 eV, so S = ln Z + ⟨ΔE⟩/kT = 0.001 + 0.006 = 0.006 k for the cell, against ln 495 = 6.204 k for a random arrangement.

At 900 K, kT = 0.07756 eV. For F2, the 10 largest terms g exp(−ΔE/kT), with ΔE in eV for the cell of 48 atoms above its lowest ordering, and g the number of arrangements that an ordering stands for:
1 × exp(−0.0000/0.07756) = 1
2 × exp(−0.2072/0.07756) = 0.1383
2 × exp(−0.3055/0.07756) = 0.03895
2 × exp(−0.3531/0.07756) = 0.02108
2 × exp(−0.3656/0.07756) = 0.01794
2 × exp(−0.3677/0.07756) = 0.01746
2 × exp(−0.3708/0.07756) = 0.01677
2 × exp(−0.3814/0.07756) = 0.01464
2 × exp(−0.4043/0.07756) = 0.01089
2 × exp(−0.4146/0.07756) = 0.009533
The other 245 orderings add 0.05582.
Z = 1.341, so F = −kT ln Z = -0.0228 eV for the cell, or -0.47 meV/atom. The mean ΔE is 0.0813 eV, so S = ln Z + ⟨ΔE⟩/kT = 0.294 + 1.048 = 1.342 k for the cell, against ln 495 = 6.204 k for a random arrangement.

For F2 against temperature: the mean energy and the free energy of the arrangements (meV/atom above the lowest state, without vibrations), their entropy and heat capacity (k per atom), the lowest ordering's share, and the Warren–Cowley parameters of nearest shared sites (Mn-Ag), which are negative where unlike neighbours are commoner than by chance. Where the atoms' sizes differ much, that shell can miss the longer bonds, and since the parameters are normalised by the overall composition they can then pass their usual bounds. An ordering's symmetry copies count as arrangements here. A random arrangement's entropy is 0.129 k per atom.
100 K: E +1.7, F +1.7, S 0.000, C 0.000, lowest 100%, α 1.00
200 K: E +1.7, F +1.7, S 0.000, C 0.000, lowest 100%, α 1.00
300 K: E +1.7, F +1.7, S 0.000, C 0.001, lowest 100%, α 1.00
450 K: E +1.7, F +1.7, S 0.002, C 0.009, lowest 99%, α 0.99
600 K: E +2.0, F +1.6, S 0.006, C 0.028, lowest 95%, α 0.96
750 K: E +2.5, F +1.5, S 0.016, C 0.056, lowest 87%, α 0.89; 1.6% has left the framework
900 K: E +3.4, F +1.2, S 0.028, C 0.079, lowest 75%, α 0.79; 4.1% has left the framework
1050 K: E +4.5, F +0.8, S 0.041, C 0.090, lowest 61%, α 0.66; 7.6% has left the framework
1200 K: E +5.7, F +0.2, S 0.053, C 0.091, lowest 49%, α 0.54; 12% has left the framework
1500 K: E +7.9, F -1.5, S 0.073, C 0.078, lowest 31%, α 0.35; 20% has left the framework
1800 K: E +9.7, F -3.5, S 0.085, C 0.063, lowest 20%, α 0.21; 28% has left the framework

The lowest ordering of F2:
P1; a 4.390, b 11.113, c 17.537, α 83.2, β 89.6, γ 88.7
Sr 0.693 0.763 0.752
Sr 0.202 0.736 0.057
Mn 0.200 0.764 0.507
Mn 0.709 0.752 0.309
Ag 0.177 0.386 0.835
Ag 0.433 0.109 0.873
Ag 0.549 0.134 0.630
Ag 0.747 0.437 0.212
I 0.712 0.521 0.058
I 0.201 0.618 0.871
I 0.275 0.251 0.418
I 0.688 0.883 0.935
I 0.201 0.621 0.650
I 0.686 0.917 0.555
I 0.051 0.287 0.565
I 0.181 0.987 0.745
I 0.705 0.612 0.455
I 0.192 0.899 0.357
I 0.594 0.205 0.269
I 0.682 0.292 0.761
I 0.209 0.587 0.260
I 0.697 0.875 0.161
I 0.008 0.215 0.970
I 0.272 0.205 0.118
Sr has 8 I at 3.24–3.74 Å; Mn has 6 I at 2.79–3.08 Å; Ag has 4 or 5 I at 2.73–3.37 Å; I–I contacts of 2.82–3.04 Å.
Volume 35.39 Å³/atom. Energy +1.7 meV/atom.

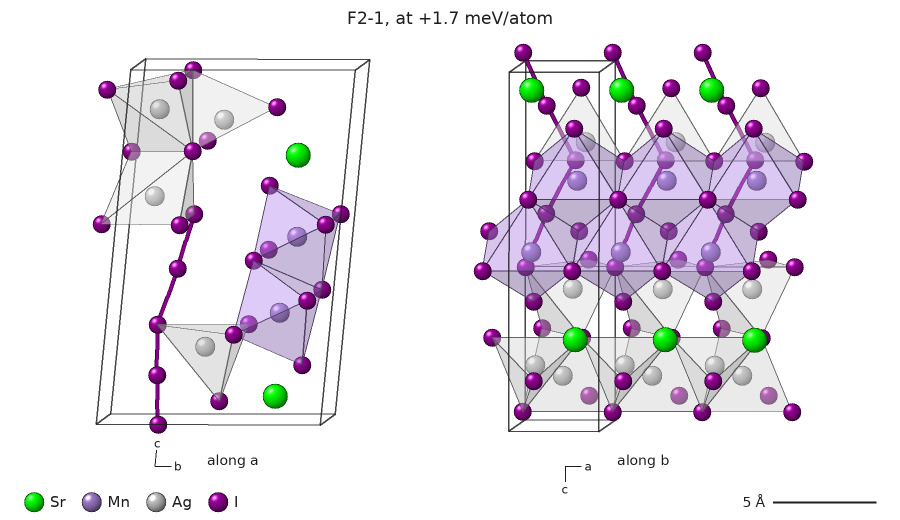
F2-1, at +1.7 meV/atom, seen along a (left) and along b (right), with its conventional cell outlined. Polyhedra are drawn round Mn and Ag, and the bonds of Sr are left out.

The special quasirandom structure of F2, relaxed:
P1; a 8.961, b 12.063, c 17.792, α 98.8, β 90.7, γ 111.6
Sr 0.250 0.214 0.745
Sr 0.531 0.277 0.074
Sr 0.757 0.218 0.752
Sr 0.030 0.281 0.074
Mn 0.279 0.239 0.317
Mn 0.674 0.548 0.760
Mn 0.174 0.549 0.755
Mn 0.367 0.954 0.595
Ag 0.552 0.286 0.473
Ag 0.863 0.975 0.916
Ag 0.687 0.865 0.618
Ag 0.415 0.556 0.213
Ag 0.042 0.287 0.468
Ag 0.762 0.203 0.318
Ag 0.163 0.946 0.005
Ag 0.902 0.515 0.222
I 0.382 0.485 0.054
I 0.593 0.396 0.863
I 0.736 0.737 0.423
I 0.219 0.148 0.932
I 0.573 0.354 0.644
I 0.164 0.058 0.565
I 0.824 0.698 0.564
I 0.401 0.005 0.753
I 0.364 0.422 0.449
I 0.430 0.085 0.354
I 0.600 0.793 0.279
I 0.496 0.691 0.775
I 0.580 0.409 0.256
I 0.199 0.114 0.150
I 0.846 0.776 0.977
I 0.750 0.799 0.137
I 0.880 0.487 0.062
I 0.096 0.400 0.860
I 0.220 0.740 0.416
I 0.717 0.144 0.936
I 0.069 0.352 0.641
I 0.677 0.066 0.559
I 0.331 0.715 0.572
I 0.893 0.999 0.755
I 0.859 0.418 0.437
I 0.977 0.084 0.354
I 0.077 0.764 0.281
I 0.993 0.690 0.763
I 0.121 0.408 0.257
I 0.709 0.130 0.156
I 0.380 0.826 0.993
I 0.265 0.792 0.135
Sr has 7 or 8 I at 3.26–3.57 Å; Mn has 4 or 6 I at 2.65–3.16 Å; Ag has 4 I at 2.74–3.08 Å; I–I contacts of 2.78–3.10 Å.
Volume 36.73 Å³/atom. Energy +31.5 meV/atom.

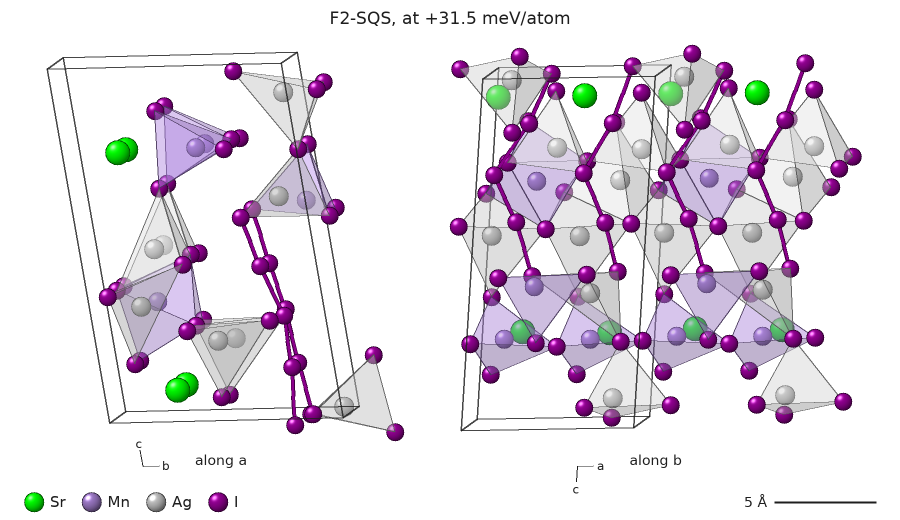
F2-SQS, at +31.5 meV/atom, seen along a (left) and along b (right), with its conventional cell outlined. Polyhedra are drawn round Mn and Ag, and the bonds of Sr are left out.

## Framework F3

Framework F3 was taken from state S23. In its cell of 48 atoms, Mn and Sr share sites, which gives 70 arrangements. With the shared sites taken as alike it has space group P1, and 1 symmetry operations map the cell on itself. Symmetry leaves 70 distinct ones, and all were relaxed. In 27 the atoms left the framework as they relaxed.

At 300 K, kT = 0.02585 eV. For F3, the 10 largest terms g exp(−ΔE/kT), with ΔE in eV for the cell of 48 atoms above its lowest ordering, and g the number of arrangements that an ordering stands for:
1 × exp(−0.0000/0.02585) = 1
1 × exp(−0.1608/0.02585) = 0.001989
1 × exp(−0.2085/0.02585) = 0.0003142
1 × exp(−0.3024/0.02585) = 8.316e-06
1 × exp(−0.4353/0.02585) = 4.874e-08
1 × exp(−0.5173/0.02585) = 2.037e-09
1 × exp(−0.5773/0.02585) = 2e-10
1 × exp(−0.5838/0.02585) = 1.56e-10
1 × exp(−0.6419/0.02585) = 1.646e-11
1 × exp(−0.6541/0.02585) = 1.027e-11
The other 60 orderings add 2.554e-11.
Z = 1.002, so F = −kT ln Z = -0.0001 eV for the cell, or 0.00 meV/atom. The mean ΔE is 0.0004 eV, so S = ln Z + ⟨ΔE⟩/kT = 0.002 + 0.015 = 0.017 k for the cell, against ln 70 = 4.248 k for a random arrangement.

At 900 K, kT = 0.07756 eV. For F3, the 10 largest terms g exp(−ΔE/kT), with ΔE in eV for the cell of 48 atoms above its lowest ordering, and g the number of arrangements that an ordering stands for:
1 × exp(−0.0000/0.07756) = 1
1 × exp(−0.1608/0.07756) = 0.1258
1 × exp(−0.2085/0.07756) = 0.06798
1 × exp(−0.3024/0.07756) = 0.02026
1 × exp(−0.4353/0.07756) = 0.003653
1 × exp(−0.5173/0.07756) = 0.001268
1 × exp(−0.5773/0.07756) = 0.0005848
1 × exp(−0.5838/0.07756) = 0.0005383
1 × exp(−0.6419/0.07756) = 0.0002544
1 × exp(−0.6541/0.07756) = 0.0002174
The other 60 orderings add 0.001377.
Z = 1.222, so F = −kT ln Z = -0.0155 eV for the cell, or -0.32 meV/atom. The mean ΔE is 0.0366 eV, so S = ln Z + ⟨ΔE⟩/kT = 0.200 + 0.472 = 0.672 k for the cell, against ln 70 = 4.248 k for a random arrangement.

For F3 against temperature: the mean energy and the free energy of the arrangements (meV/atom above the lowest state, without vibrations), their entropy and heat capacity (k per atom), the lowest ordering's share, and the Warren–Cowley parameters of nearest shared sites (Mn-Sr), which are negative where unlike neighbours are commoner than by chance. Where the atoms' sizes differ much, that shell can miss the longer bonds, and since the parameters are normalised by the overall composition they can then pass their usual bounds. An ordering's symmetry copies count as arrangements here. A random arrangement's entropy is 0.089 k per atom.
100 K: E +3.0, F +3.0, S 0.000, C 0.000, lowest 100%, α 0.20
200 K: E +3.0, F +3.0, S 0.000, C 0.000, lowest 100%, α 0.20
300 K: E +3.0, F +3.0, S 0.000, C 0.002, lowest 100%, α 0.20
450 K: E +3.1, F +3.0, S 0.002, C 0.009, lowest 98%, α 0.20; 1.6% has left the framework
600 K: E +3.2, F +2.9, S 0.006, C 0.016, lowest 94%, α 0.19; 4.2% has left the framework
750 K: E +3.5, F +2.8, S 0.010, C 0.021, lowest 88%, α 0.18; 7.3% has left the framework
900 K: E +3.8, F +2.7, S 0.014, C 0.025, lowest 82%, α 0.17; 10% has left the framework
1050 K: E +4.1, F +2.5, S 0.018, C 0.029, lowest 75%, α 0.15; 13% has left the framework
1200 K: E +4.5, F +2.2, S 0.022, C 0.034, lowest 69%, α 0.15; 15% has left the framework
1500 K: E +5.6, F +1.5, S 0.031, C 0.045, lowest 58%, α 0.14; 18% has left the framework
1800 K: E +6.8, F +0.6, S 0.040, C 0.052, lowest 47%, α 0.14; 19% has left the framework

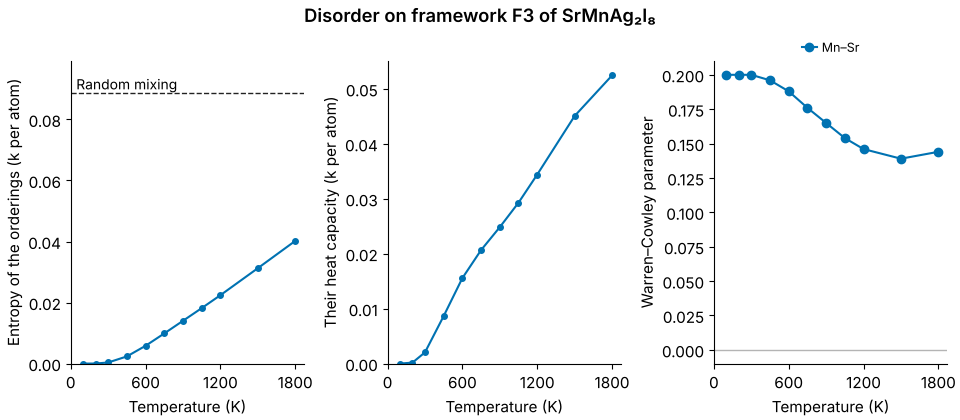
The orderings of framework F3 in equilibrium, without vibrations. Their entropy is 0.000 k per atom at 300 K and 0.014 at 900 K, against 0.089 for random mixing. A negative Warren–Cowley parameter means that unlike neighbours are commoner than by chance.

The lowest ordering of F3:
P1; a 4.365, b 17.586, c 22.499, α 78.5, β 88.5, γ 90.0
Sr 0.448 0.241 0.645
Sr 0.944 0.931 0.646
Sr 0.351 0.260 0.134
Sr 0.853 0.945 0.133
Mn 0.952 0.491 0.635
Mn 0.427 0.690 0.636
Mn 0.833 0.502 0.142
Mn 0.347 0.701 0.142
Ag 0.503 0.044 0.822
Ag 0.027 0.148 0.957
Ag 0.679 0.423 0.962
Ag 0.190 0.770 0.818
Ag 0.320 0.125 0.294
Ag 0.837 0.194 0.430
Ag 0.259 0.394 0.455
Ag 0.062 0.795 0.321
I 0.430 0.915 0.757
I 0.945 0.115 0.724
I 0.062 0.510 0.874
I 0.456 0.068 0.587
I 0.933 0.341 0.709
I 0.449 0.446 0.561
I 0.319 0.362 0.868
I 0.962 0.261 0.531
I 0.443 0.537 0.708
I 0.948 0.646 0.562
I 0.559 0.679 0.902
I 0.532 0.197 0.873
I 0.931 0.732 0.715
I 0.447 0.844 0.570
I 0.994 0.993 0.909
I 0.806 0.827 0.912
I 0.340 0.928 0.243
I 0.824 0.126 0.208
I 0.772 0.440 0.375
I 0.352 0.079 0.067
I 0.845 0.349 0.207
I 0.364 0.459 0.062
I 0.799 0.031 0.469
I 0.870 0.274 0.024
I 0.331 0.546 0.215
I 0.864 0.653 0.069
I 0.664 0.598 0.389
I 0.349 0.244 0.356
I 0.846 0.745 0.215
I 0.362 0.851 0.066
I 0.074 0.985 0.370
I 0.550 0.759 0.402
Sr has 7 or 8 I at 3.26–3.88 Å (uncounted ones from 3.96); Mn has 6 I at 2.80–3.07 Å; Ag has 4 to 6 I at 2.74–3.41 Å (uncounted ones from 3.50); I–I contacts of 2.77–3.18 Å.
Volume 35.24 Å³/atom. Energy +3.0 meV/atom.

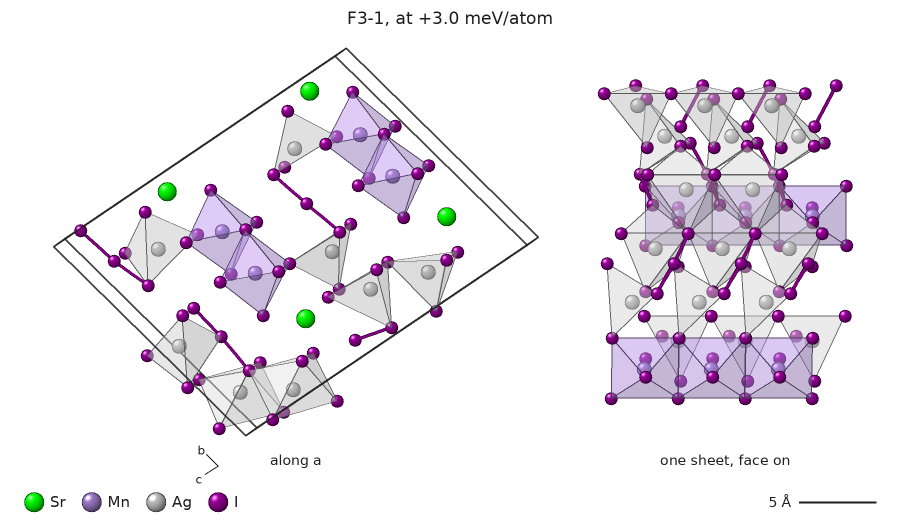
F3-1, at +3.0 meV/atom, seen along a (left) and as one sheet, face on (right), with its conventional cell outlined. Polyhedra are drawn round Mn and Ag, and the bonds of Sr are left out.

The special quasirandom structure of F3, relaxed:
P1; a 4.365, b 17.872, c 23.066, α 106.1, β 95.2, γ 92.3
Sr 0.977 0.453 0.348
Sr 0.786 0.808 0.856
Sr 0.488 0.208 0.360
Sr 0.977 0.908 0.355
Mn 0.501 0.667 0.361
Mn 0.239 0.572 0.854
Mn 0.640 0.371 0.872
Mn 0.370 0.065 0.875
Ag 0.152 0.985 0.183
Ag 0.834 0.058 0.038
Ag 0.441 0.484 0.029
Ag 0.570 0.720 0.183
Ag 0.951 0.174 0.728
Ag 0.193 0.177 0.574
Ag 0.883 0.386 0.546
Ag 0.160 0.839 0.653
I 0.412 0.874 0.241
I 0.940 0.066 0.296
I 0.801 0.416 0.113
I 0.519 0.042 0.433
I 0.961 0.273 0.277
I 0.523 0.410 0.436
I 0.541 0.275 0.111
I 0.046 0.239 0.474
I 0.440 0.515 0.271
I 0.026 0.632 0.433
I 0.163 0.594 0.115
I 0.377 0.088 0.121
I 0.942 0.708 0.286
I 0.517 0.826 0.428
I 0.729 0.890 0.083
I 0.912 0.744 0.087
I 0.825 0.985 0.796
I 0.480 0.195 0.810
I 0.429 0.455 0.619
I 0.909 0.143 0.954
I 0.132 0.403 0.796
I 0.723 0.536 0.938
I 0.276 0.015 0.551
I 0.170 0.345 0.948
I 0.710 0.600 0.785
I 0.296 0.727 0.931
I 0.525 0.610 0.600
I 0.741 0.248 0.644
I 0.229 0.775 0.749
I 0.365 0.945 0.936
I 0.072 0.000 0.659
I 0.608 0.764 0.580
Sr has 6 or 8 I at 3.17–3.80 Å; Mn has 6 I at 2.82–3.26 Å; Ag has 4 I at 2.74–3.17 Å; I–I contacts of 2.72–3.15 Å.
Volume 35.78 Å³/atom. Energy +15.6 meV/atom.

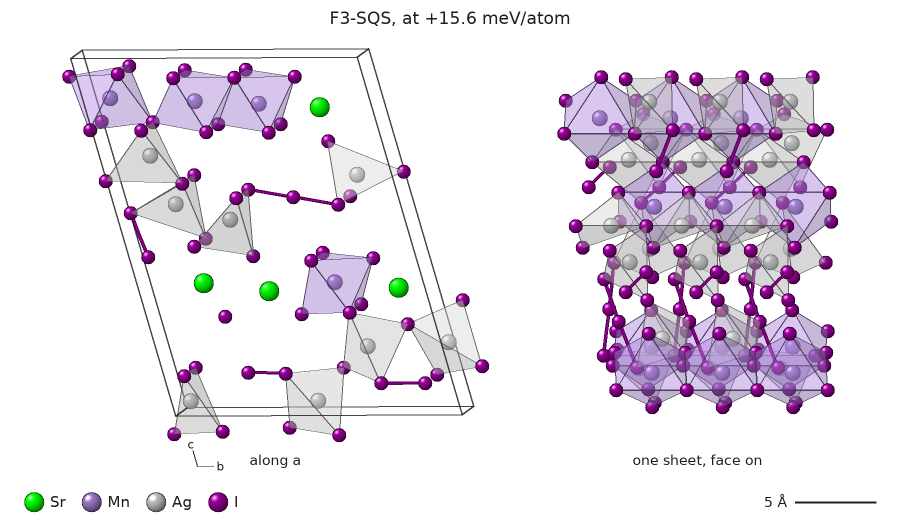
F3-SQS, at +15.6 meV/atom, seen along a (left) and as one sheet, face on (right), with its conventional cell outlined. Polyhedra are drawn round Mn and Ag, and the bonds of Sr are left out.

## Competing phases

76 phases of these elements were relaxed in the same potential. They are known or predicted structures, some with an element swapped. The lowest mixture of them with the composition SrMnAg2I8, by shares of the atoms, with formation energies in eV per atom:
0.2500 of MnI2 (P-3m1), -0.8931
0.2500 of SrI2 (Pnma), -1.9723
0.3333 of AgI (P63mc), -0.2988
0.1667 of I2 (Cmce), 0.0000
The mixture's formation energy is -0.8160 and that of the lowest state of SrMnAg2I8 is -0.7907 eV per atom, so the crystal lies 25.2 meV/atom above the mixture at 0 K, without zero-point energy. At 0 K in this potential, SrMnAg2I8 is unstable against decomposition into MnI2, SrI2, AgI and I2. A competing phase that the list lacks would raise that height.

Other phases, with the space group that each started in, its formation energy in eV per atom and its height in meV per atom above that mixture's plane:
AgI (P63mc) -0.299, 0
MnI2 (C2/m) -0.892, +1
MnI2 (R-3m) -0.892, +1
AgI (F-43m) -0.298, +1
MnI2 (Fd-3m) -0.892, +2
SrI2 (Pbca) -1.966, +7
SrI2 (P-3m1) -1.958, +14
SrMn5I12 (C2/m) -1.055, +18
AgI2 (P-1) -0.180, +19
Ag14I19 (Cm) -0.233, +20
SrI4 (P-1) -1.160, +24
Mn5AgI12 (C2/m) -0.754, +24
MnAg2I4 (I-42m) -0.527, +27
Ag16I19 (Cm) -0.242, +31
AgI7 (P-1) -0.042, +33
Sr3Ag2I8 (C2/m) -1.425, +33
AgI11 (P1) -0.015, +35
SrI2 (P-62m) -1.936, +36
AgI4 (P1) -0.082, +38
Ag13I15 (Cm) -0.219, +58
Ag3I4 (I-42m) -0.188, +68
SrI3 (P-1) -1.410, +69
MnI10 (C2) -0.155, +89
Ag2I3 (R-3c) -0.148, +92
I2 (Immm) 0.119, +118
MnI3 (P3112) -0.551, +119
MnI3 (C2/m) -0.549, +121
I2 (I4/mmm) 0.141, +141
MnI4 (P21/c) -0.350, +186
Ag (Fm-3m) 0.000, +598
Ag (P63/mmc) 0.001, +599
Ag (P63/mmc) 0.004, +602
SrAg12 (I4/mmm) -0.037, +970
SrAg11 (I41/amd) -0.036, +1005
MnAg4 (I4/m) 0.027, +1041
Sr2Ag17 (R-3m) -0.075, +1083
Mn9Ag31 (P4/m) 0.035, +1101
Mn2Ag5 (C2/m) 0.043, +1235
MnAg2 (I4/mmm) 0.050, +1341
SrAg5 (P6/mmm) -0.140, +1344
Sr3Ag11 (Immm) -0.138, +1600
Sr2Ag7 (Cmcm) -0.162, +1618
MnAg (Pm-3m) 0.097, +1735
SrAg3 (Pnma) -0.154, +1773
Sr2Ag2I (R-3m) -0.727, +1879
Sr3Ag8 (Im-3m) -0.159, +1890
SrAg2 (Imma) -0.233, +2138
SrAg2 (P6/mmm) -0.214, +2157
SrAg2 (C2/c) -0.214, +2157
Sr2Ag3 (Cmcm) -0.215, +2510
Mn (I-43m) 0.000, +2679
Mn (P4132) 0.033, +2712
Mn (Fm-3m) 0.045, +2724
SrAg (Pnma) -0.244, +3014
SrAg (Cmcm) -0.243, +3014
Sr3Ag2 (R-3) -0.197, +3592
Sr3Ag2 (P4/mbm) -0.195, +3594
Sr5Ag3 (I4/mcm) -0.177, +3745
Sr2Ag (C2/m) -0.154, +3990
Sr2Ag (I4/mmm) -0.123, +4021
Sr7Ag3 (P63mc) -0.142, +4179
Sr5Ag2 (C2/c) -0.137, +4260
Sr3Ag (Pnma) -0.121, +4466
Sr4Ag (Fdd2) -0.046, +4808
Sr5Ag (P4/mmm) -0.051, +4980
Sr (Fm-3m) 0.000, +5917
Sr (P63/mmc) 0.002, +5919
Sr (P63/mmc) 0.004, +5921
Sr (Im-3m) 0.014, +5931

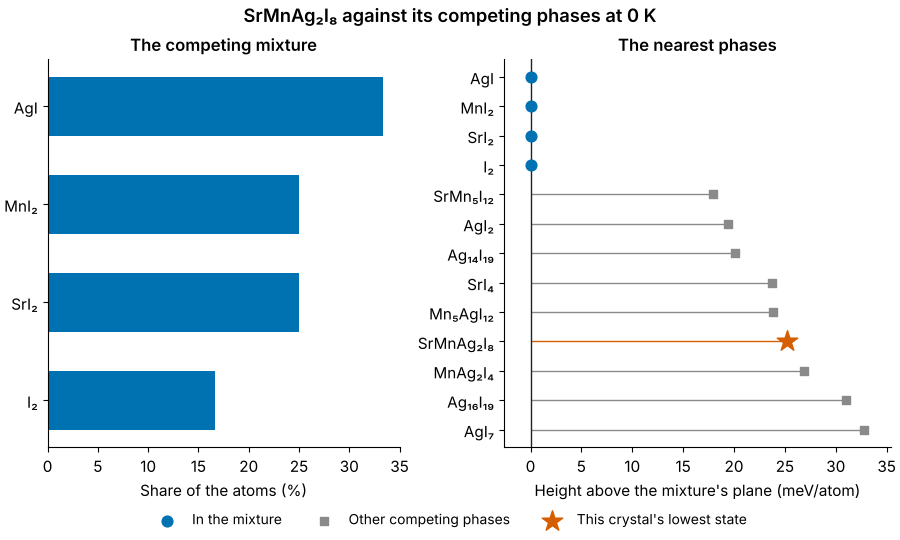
At 0 K the lowest state of SrMnAg2I8 lies 25.2 meV/atom above the lowest mixture of the competing phases that were tried, which by shares of the atoms is 33% AgI, 25% MnI2, 25% SrI2 and 17% I2. On the right, the lowest form of each nearby phase is set against a plane through the mixture's energies.

## The polymorphs against temperature

A polymorph is one ordered structure, or one framework with all its orderings, and states of nearly the same structure count as one. Its free energy is its static energy, with the free energy of its own orderings if it has any, plus harmonic vibrations, which for a framework are interpolated between those of up to three orderings. The symmetry copies of a framework's lowest ordering don't count as entropy in it, though some may remain where its symmetry wasn't found. Polymorphs don't mix: at each temperature the crystal takes the one of lowest free energy. The harmonic estimate flatters floppy frameworks, above all when hot, and knows nothing of melting. Orderings are worked out for only a few frameworks at most, so any other polymorph has no entropy of mixing, and its free energy is an upper bound.

The polymorphs in order of free energy at 300 K, with the space group (at a tolerance of its own, so it can differ from the other tables') and the volume in Å³/atom of the lowest state, and the energy in meV per atom above the products: static, and then the free energy at 100, 300, 600 and 900 K:
F2, P1, 35.39: +26.9; +26.0, +24.5, +47.2, +81.0 (orderings of one framework)
S3, P1, 35.91: +26.4; +25.7, +24.6, +48.0, +83.2
S11, P1, 35.59: +27.1; +26.2, +24.6, +47.4, +81.9
F1, P21, 35.57: +25.2; +25.1, +25.0, +50.0, +86.7 (orderings of one framework)
S14, P1, 35.44: +27.3; +26.5, +25.0, +48.1, +82.8
S15, P1, 35.46: +27.4; +26.5, +25.1, +48.2, +83.0
S19, P21, 35.53: +27.4; +26.6, +25.2, +48.4, +83.2
S25, P1, 36.17: +28.6; +27.5, +25.5, +47.8, +81.8
S24, P1, 35.54: +28.5; +27.5, +25.9, +48.6, +83.0
S26, P1, 36.21: +28.6; +27.8, +26.3, +49.2, +83.8
S35, P1, 35.44: +29.1; +28.1, +26.3, +48.9, +83.1
S48, P1, 35.29: +29.6; +28.4, +26.4, +48.5, +82.3 (its lowest state is S47)
S30, P1, 36.05: +28.8; +27.9, +26.4, +49.3, +83.8
S68, P1, 35.54: +30.4; +29.1, +26.8, +48.5, +82.0
S55, P1, 35.51: +29.8; +28.8, +26.9, +49.4, +83.6
F3, P1, 35.24: +28.3; +27.7, +27.0, +51.0, +86.5 (orderings of one framework)
S143, P1, 35.90: +32.3; +30.5, +27.1, +47.3, +79.2
S91, P1, 35.34: +31.2; +30.0, +27.7, +49.4, +82.8
S147, P1, 35.73: +32.4; +30.8, +28.1, +49.2, +82.0
F3-2, P1, 35.62: +31.6; +31.1, +30.3, +54.4, +90.0 (vibrations borrowed from the most alike state)
S76, P-1, 37.50: +30.9; +30.9, +31.1, +56.6, +93.8
S279, P1, 35.84: +34.9; +33.8, +31.9, +54.1, +88.1
S320, P1, 35.28: +35.6; +34.3, +32.0, +53.6, +87.0
S708, P1, 36.73: +41.2; +39.5, +36.5, +57.2, +89.6

Would SrMnAg2I8 split into other compounds? At each temperature in K, its lowest polymorph, that polymorph's free energy in meV per atom above the products', so that it splits where this is positive, and the reaction:
0 (static): S1, +25.2; SrMnAg2I8 → MnI2 + SrI2 + 2 AgI + 2 I (as solid I2)
100: F1, +25.1; SrMnAg2I8 → MnI2 + SrI2 + 2 AgI + 2 I (as solid I2)
200: F1, +25.0; SrMnAg2I8 → MnI2 + SrI2 + 2 AgI + 2 I (as solid I2)
300: F2, +24.5; SrMnAg2I8 → SrI2 + 2 AgI + 2 I (as solid I2) + MnI2
450: F2, +29.7; SrMnAg2I8 → SrI2 + MnI2 + 2 AgI + I2 (gas)
600: F2, +47.2; SrMnAg2I8 → MnI2 + 2 AgI + SrI2 + I2 (gas)
750: S143, +63.4; SrMnAg2I8 → MnI2 + 2 AgI + SrI2 + I2 (gas)
900: S143, +79.2; SrMnAg2I8 → MnI2 + 2 AgI + SrI2 + I2 (gas)

In this potential, at 100, 200 and 300 K SrMnAg2I8 is unstable, and would split into AgI, I2, MnI2 and SrI2; at 450, 600, 750 and 900 K it is unstable, and would split into AgI, MnI2, SrI2 and I2 gas. The products are the lowest mixture of the competing phases at each temperature, as ordered harmonic solids or ideal gases at 1 bar. There are no liquids, so a temperature at which a gas appears is rough. They form no solid solutions, which flatters a hot crystal. Nothing here says how fast it would split.

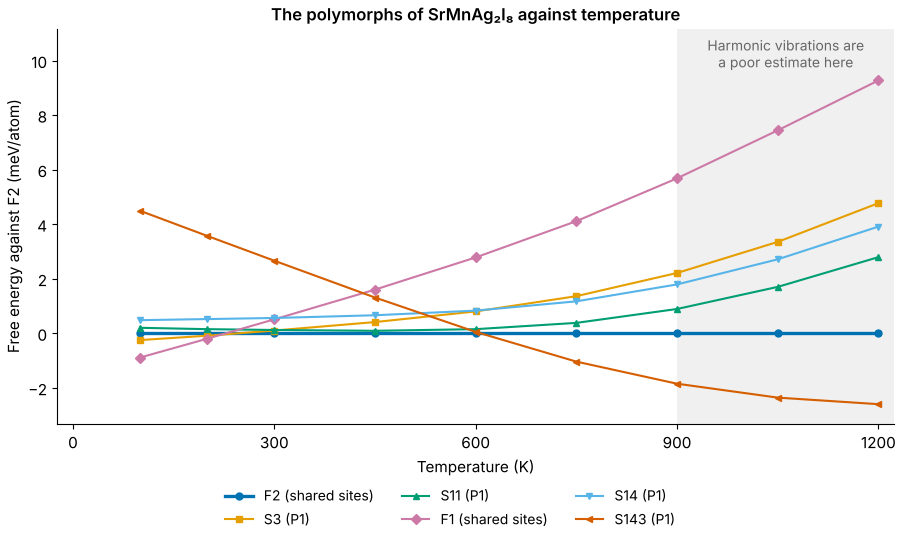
The free energies of the 6 polymorphs that come nearest to the lowest at some temperature up to 900 K, each with harmonic vibrations and any orderings of its own. The lowest is F1 from 100 to 200 K, F2 from 300 to 600 K and S143 from 750 to 900 K. The next is S3 at 300 K, 0.1 meV/atom higher, and F2 at 900 K, 1.8 meV/atom higher.

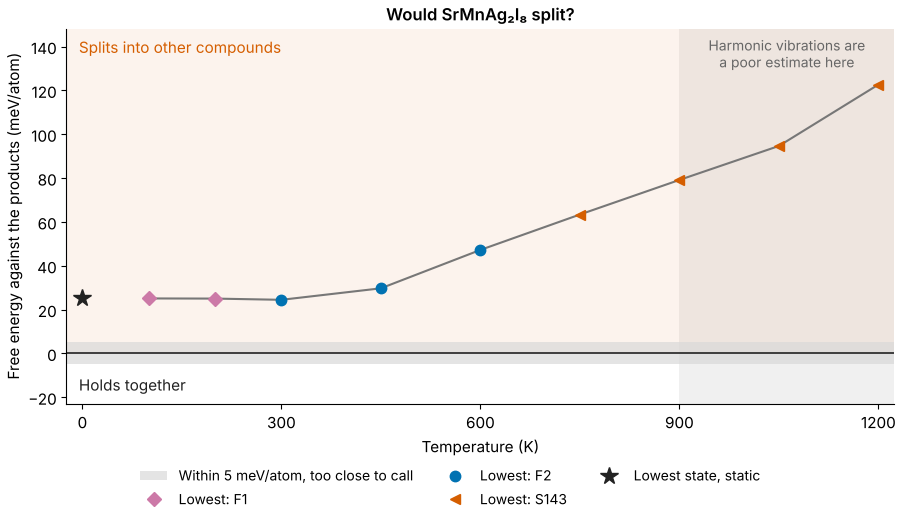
The free energy of the lowest polymorph against the lowest products at each temperature, in the learned potential with harmonic vibrations on both sides. It lies at +24.5 meV/atom at 300 K and +79.2 at 900 K. The products are AgI, I2, MnI2 and SrI2 at 300 K, and AgI, MnI2, SrI2 and I2 gas at 900 K. By 1200 K they are AgI, Sr3Ag2I8, I2 gas and MnI2 gas. They form no solid solutions, and nothing is allowed to melt.
